# Growing a film: the amorphous limit and substrates: Ce2Zn3Te4F6, polymorph S1

The nominal charges in Ce2Zn3Te4F6 are Ce +4, Zn +2, Te -2 and F -1.

Five copies of S1, of 120 atoms each, were melted in the learned potential at 2000 K, which is superheated and no melting point, and held there for 8 ps. Each liquid was relaxed as it stood, and also cooled from 1500 to 400 K at 34.4 K/ps and then relaxed.

To melt it, the crystal was expanded and heated in steps. The slowest element's mean square displacement in each step, as the median of the five, and then in each held liquid over its second half:
```
1200 K  0.63 Å²
1600 K  3.41 Å²
2000 K  4.97 Å²
in the liquids: 8.1 9.1 8.1 7.5 7.8 Å²
```

Energies in meV/atom at 0 K. Strongest Bragg peak (S1 has 0.81; above 0.5 not counted as a glass). Share of the nominal anions bonded to another one.
```
melt  quench   E - E(S1)  V/V(S1)  Bragg peak  paired anions
   1  at once     +180.1     1.13        0.15           0.21
   2  at once     +175.0     1.09        0.22           0.17
   3  at once     +163.0     1.10        0.19           0.19
   4  at once     +166.9     1.12        0.25           0.19
   5  at once     +153.4     1.08        0.16           0.20
   1  cooled      +117.6     1.06        0.23           0.19
   2  cooled      +107.5     1.07        0.20           0.20
   3  cooled      +114.0     1.06        0.18           0.25
   4  cooled      +124.9     1.11        0.21           0.20
   5  cooled      +118.7     1.05        0.18           0.25
at once: 5 glasses, lowest +153.4, mean +167.7, standard deviation 10.4
cooled: 5 glasses, lowest +107.5, mean +116.5, standard deviation 6.4
```

The samples are small and were cooled in picoseconds, so a real amorphous film would lie lower, and the limit is an upper bound. The standard deviation is between melts, and leaves out the error of the potential. Only lattices were compared, with nothing calculated of the interface or of reactions at it. Matches in large cells often arise by chance.

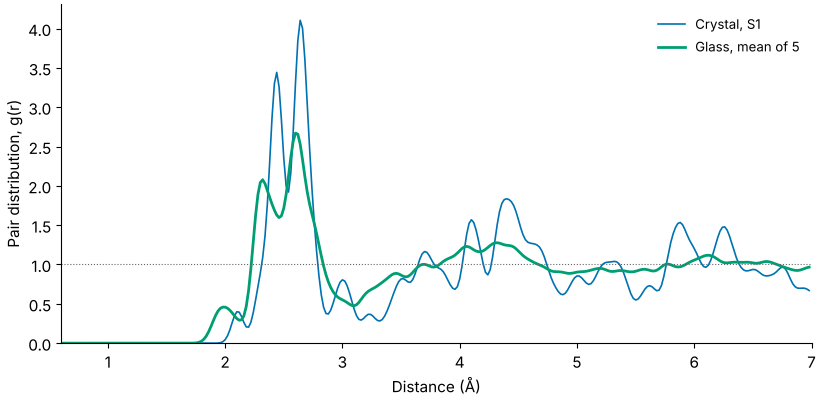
The pair distribution of all atoms in S1 and in the cooled glasses, broadened by 0.05 Å.

Each close polymorph's matches follow. Planes are indexed in the conventional cell on the first line, and a positive strain stretches the film.

```
S1: P2_1, a b c 13.080 7.289 14.857, angles 90.0 113.3 90.0, from DFT
substrate  face        film plane  cells, film:substrate  area (Å²)  film's strains (%)
Pt         (1 1 1)     (0 0 1)                      1:14       93.6  +0.83 -2.68
MgO        (1 1 0)     (1 0 -1)                      1:9      111.5  -0.30 -0.52
substrates that match: 2 of 29
```

```
S3: P1, a b c 7.306 13.154 14.730, angles 66.5 89.8 89.8, from DFT
substrate  face        film plane  cells, film:substrate  area (Å²)  film's strains (%)
MgO        (1 1 0)     (0 1 1)                       1:9      111.5  +0.20 -0.76
Pt         (1 1 1)     (0 1 1)                      1:17      113.6  +2.30 -0.99
substrates that match: 2 of 29
```

```
S4: P1, a b c 7.299 13.120 14.741, angles 67.0 89.6 89.3, from DFT
substrate  face        film plane  cells, film:substrate  area (Å²)  film's strains (%)
MgO        (1 1 0)     (0 1 1)                       1:9      111.5  -0.19 -0.77
Pt         (1 1 1)     (0 1 1)                      1:17      113.6  +1.94 -1.04
substrates that match: 2 of 29
```

```
S5: P1, a b c 7.338 13.169 14.787, angles 66.1 89.7 89.8, from DFT
substrate  face        film plane  cells, film:substrate  area (Å²)  film's strains (%)
BaF2       (1 1 1)     (0 0 1)                       1:6       98.8  +2.93 -0.69
Cu         (1 1 1)     (0 0 1)                      1:18       98.8  +2.96 -0.67
MgO        (1 1 0)     (0 1 1)                       1:9      111.5  +0.45 -1.17
Pt         (1 1 1)     (0 1 1)                      1:17      113.6  +2.29 -1.15
substrates that match: 4 of 29
```

```
S7: P1, a b c 7.270 13.086 14.861, angles 113.4 90.3 90.7, from DFT
substrate  face        film plane  cells, film:substrate  area (Å²)  film's strains (%)
Pt         (1 1 1)     (0 0 1)                      1:14       93.6  +1.21 -2.81
MgO        (1 1 0)     (0 1 -1)                      1:9      111.5  +0.55 -1.03
substrates that match: 2 of 29
```

```
S6: P1, a b c 7.312 13.134 14.834, angles 113.2 90.5 90.4, from DFT
substrate  face        film plane  cells, film:substrate  area (Å²)  film's strains (%)
Pt         (1 1 1)     (0 1 -1)                     1:17      113.6  +1.30 -0.73
MgO        (1 1 0)     (0 1 -1)                      1:9      111.5  +0.09 -1.36
substrates that match: 2 of 29
```

```
S8: P1, a b c 7.288 13.270 14.725, angles 114.4 90.5 90.3, from DFT
substrate  face        film plane  cells, film:substrate  area (Å²)  film's strains (%)
MgO        (1 1 0)     (0 1 -1)                      1:9      111.5  +1.40 -0.75
Pt         (1 1 1)     (0 1 -1)                     1:17      113.6  +2.35 +0.15
substrates that match: 2 of 29
```

```
S2: P1, a b c 7.225 13.242 14.879, angles 66.1 89.6 89.5, from DFT
substrate  face        film plane  cells, film:substrate  area (Å²)  film's strains (%)
MgO        (1 1 0)     (0 1 1)                       1:9      111.5  +0.37 -0.10
Pt         (1 1 1)     (0 1 1)                      1:17      113.6  +2.87 -0.73
substrates that match: 2 of 29
```

```
S9: P1, a b c 7.335 13.160 14.849, angles 113.1 90.2 90.5, from DFT
substrate  face        film plane  cells, film:substrate  area (Å²)  film's strains (%)
Pt         (1 1 1)     (0 1 -1)                     1:17      113.6  +1.18 -1.26
MgO        (1 1 0)     (0 1 -1)                      1:9      111.5  -0.43 -1.48
substrates that match: 2 of 29
```

Those substrates' conventional cells, in Å, as relaxed in r²SCAN+rVV10:
```
Pt       Fm-3m     3.929 3.929 3.929
MgO      Fm-3m     4.187 4.187 4.187
BaF2     Fm-3m     6.166 6.166 6.166
Cu       Fm-3m     3.561 3.561 3.561
```
